# Local structure and the atoms' vibrations: BaCaPb4Br2O5, polymorph F1

The nominal charges in BaCaPb4Br2O5 are Ba +2, Ca +2, Pb +2, Br -1 and O -2.

The phonons here are calculated in the learned interatomic potential that was used for the structure search.

Total scattering and X-ray absorption fine structure see distances between atoms, blurred by vibration. Neighbours tend to move together, so the blur is less than their separate motions would give. For two atoms joined by the unit vector d, the mean square relative displacement is σ² = d·U₁·d + d·U₂·d − 2⟨(d·u₁)(d·u₂)⟩, where U is an atom's own mean square displacement and the last term is summed over all the phonons with their phases.

Polymorph F1's values are those of ordering F1-1 (Pnma, 52 atoms) alone. It stands for 100% of the weight at 300 K, which is its own and that of any other orderings that weren't calculated and are assigned to it. It is periodic, so disorder among the sites isn't included.

## Polymorph F1

The phonons are the learned potential's, from a supercell of 2184 atoms and a mesh of 12×6×4 wave vectors. Distances are those of its static structure, with no thermal expansion.

### Near contacts

Each row is a set of contacts that symmetry makes equal, in the first shell of its two elements. Two elements are listed if their shortest distance is within 1.25 times the larger of their nearest-neighbour distances. A shell ends at the widest gap in their distances that begins within 1.35 times the shortest. σ² is in Å². The last column is the share of the two atoms' separate motion at 300 K that their moving together removes.

| Pair | Length (Å) | In the primitive cell | σ² at 20 K | σ² at 100 K | σ² at 200 K | σ² at 300 K | σ² at 450 K | σ² at 600 K | Correlation |
| --- | --- | --- | --- | --- | --- | --- | --- | --- | --- |
| Ca–O | 2.339 | 8 | 0.0047 | 0.0049 | 0.0060 | 0.0078 | 0.0107 | 0.0138 | 73% |
| Ca–O | 2.366 | 8 | 0.0048 | 0.0051 | 0.0065 | 0.0085 | 0.0118 | 0.0153 | 69% |
| Ca–O | 2.555 | 4 | 0.0074 | 0.0089 | 0.0133 | 0.0186 | 0.0269 | 0.0355 | 31% |
| Br–O | 3.455 | 8 | 0.0060 | 0.0085 | 0.0137 | 0.0194 | 0.0282 | 0.0373 | 43% |
| Br–O | 3.516 | 8 | 0.0060 | 0.0082 | 0.0128 | 0.0181 | 0.0263 | 0.0347 | 38% |
| Br–O | 3.537 | 8 | 0.0054 | 0.0078 | 0.0125 | 0.0176 | 0.0256 | 0.0338 | 40% |
| Br–O | 3.637 | 8 | 0.0058 | 0.0098 | 0.0165 | 0.0237 | 0.0347 | 0.0460 | 36% |
| Br–O | 3.882 | 8 | 0.0066 | 0.0108 | 0.0181 | 0.0259 | 0.0381 | 0.0504 | 26% |
| Br–O | 3.997 | 8 | 0.0079 | 0.0143 | 0.0249 | 0.0362 | 0.0535 | 0.0710 | 17% |
| Br–O | 4.144 | 8 | 0.0078 | 0.0162 | 0.0289 | 0.0423 | 0.0626 | 0.0831 | 18% |
| Ba–O | 2.710 | 8 | 0.0045 | 0.0057 | 0.0085 | 0.0117 | 0.0168 | 0.0220 | 61% |
| Ba–O | 2.710 | 8 | 0.0047 | 0.0058 | 0.0086 | 0.0118 | 0.0170 | 0.0223 | 61% |
| Ba–O | 2.787 | 4 | 0.0051 | 0.0064 | 0.0096 | 0.0133 | 0.0192 | 0.0253 | 43% |
| Pb–O | 2.142 | 8 | 0.0024 | 0.0025 | 0.0028 | 0.0033 | 0.0043 | 0.0053 | 87% |
| Pb–O | 2.154 | 8 | 0.0025 | 0.0026 | 0.0029 | 0.0034 | 0.0045 | 0.0057 | 88% |
| Pb–O | 2.199 | 8 | 0.0027 | 0.0029 | 0.0034 | 0.0043 | 0.0057 | 0.0073 | 86% |
| Pb–O | 2.202 | 8 | 0.0027 | 0.0029 | 0.0033 | 0.0041 | 0.0055 | 0.0069 | 82% |
| Pb–O | 2.238 | 8 | 0.0030 | 0.0032 | 0.0038 | 0.0048 | 0.0065 | 0.0083 | 80% |
| Ca–Br | 3.073 | 8 | 0.0041 | 0.0062 | 0.0105 | 0.0151 | 0.0223 | 0.0295 | 47% |
| Ba–Br | 3.526 | 8 | 0.0041 | 0.0085 | 0.0158 | 0.0234 | 0.0349 | 0.0464 | 27% |
| Ba–Br | 4.259 | 8 | 0.0064 | 0.0177 | 0.0342 | 0.0509 | 0.0761 | 0.1014 | −4% |
| Pb–Br | 2.923 | 8 | 0.0025 | 0.0038 | 0.0066 | 0.0096 | 0.0142 | 0.0188 | 67% |

Where a shell is narrow, a measurement sees its thermal σ² and the static variance of its lengths added together. By kind, and split at any gap of over 0.2 Å, these are:

| Pair | Contacts in the primitive cell | Mean length (Å) | Static variance (Å²) | Thermal σ² at 20 K (Å²) | At 300 K | Range of lengths (Å) | Range of σ² at 300 K |
| --- | --- | --- | --- | --- | --- | --- | --- |
| Ca–O | 20 | 2.393 | 0.0067 | 0.0053 | 0.0102 | 2.339 to 2.555 | 0.0078 to 0.0186 |
| Br–O from 3.46 Å | 32 | 3.536 | 0.0043 | 0.0058 | 0.0197 | 3.455 to 3.637 | 0.0176 to 0.0237 |
| Br–O from 3.88 Å | 24 | 4.008 | 0.0115 | 0.0075 | 0.0348 | 3.882 to 4.144 | 0.0259 to 0.0423 |
| Ba–O | 20 | 2.725 | 0.0009 | 0.0047 | 0.0121 | 2.710 to 2.787 | 0.0117 to 0.0133 |
| Pb–O | 40 | 2.187 | 0.0012 | 0.0027 | 0.0040 | 2.142 to 2.238 | 0.0033 to 0.0048 |
| Ca–Br | 8 | 3.073 | 0.0000 | 0.0041 | 0.0151 | 3.073 to 3.073 | 0.0151 to 0.0151 |
| Ba–Br from 3.53 Å | 8 | 3.526 | 0.0000 | 0.0041 | 0.0234 | 3.526 to 3.526 | 0.0234 to 0.0234 |
| Ba–Br from 4.26 Å | 8 | 4.259 | 0.0000 | 0.0064 | 0.0509 | 4.259 to 4.259 | 0.0509 to 0.0509 |
| Pb–Br | 8 | 2.923 | 0.0000 | 0.0025 | 0.0096 | 2.923 to 2.923 | 0.0096 to 0.0096 |

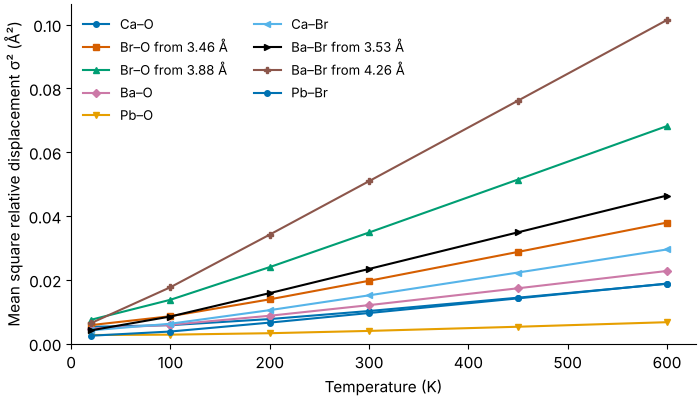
The mean σ² of each kind of near contact in F1. A stiff bond has a small value that rises slowly.

### Pair distribution

Every pair within 13.5 Å adds a Gaussian of variance σ² at its distance. With ρᵢⱼ(r) the pairs of two elements per Å and per atom, each counted from both of its atoms, ρ the atoms per Å³ and w an element's weight, G(r) = Σ wᵢ·wⱼ·ρᵢⱼ(r)/(⟨w⟩²·r) − 4πr·ρ. Here ρ = 1/22.583. For X-rays w is taken as the atomic number, and for neutrons it is the natural element's scattering length in pymatgen's table. At 300 K, in 1/Å²:

| r (Å) | X-rays | neutrons |
| --- | --- | --- |
| 1.20 | −0.67 | −0.67 |
| 1.30 | −0.72 | −0.72 |
| 1.40 | −0.78 | −0.78 |
| 1.50 | −0.83 | −0.83 |
| 1.60 | −0.89 | −0.89 |
| 1.70 | −0.95 | −0.95 |
| 1.80 | −1.00 | −1.00 |
| 1.90 | −1.06 | −1.06 |
| 2.00 | −1.07 | −1.00 |
| 2.10 | −0.29 | 1.22 |
| 2.20 | 0.36 | 3.17 |
| 2.30 | −0.72 | 0.54 |
| 2.40 | −1.20 | −0.65 |
| 2.50 | −1.30 | −1.04 |
| 2.60 | −1.26 | −0.98 |
| 2.70 | −1.14 | −0.76 |
| 2.80 | −0.94 | −0.50 |
| 2.90 | −0.66 | −0.05 |
| 3.00 | −0.90 | −0.15 |
| 3.10 | −1.34 | −0.71 |
| 3.20 | −1.37 | −0.95 |
| 3.30 | −0.77 | −0.50 |
| 3.40 | 0.30 | 0.36 |
| 3.50 | 0.88 | 0.59 |
| 3.60 | 2.26 | 0.93 |
| 3.70 | 4.78 | 1.86 |
| 3.80 | 4.64 | 1.85 |
| 3.90 | 1.89 | 0.72 |
| 4.00 | 0.84 | 0.19 |
| 4.10 | 1.04 | 0.30 |
| 4.20 | 0.60 | 0.14 |
| 4.30 | 0.27 | −0.20 |
| 4.40 | 0.16 | −0.53 |
| 4.50 | 0.17 | −0.44 |
| 4.60 | −0.18 | −0.17 |
| 4.70 | −0.72 | 0.04 |
| 4.80 | −1.10 | 0.14 |
| 4.90 | −1.42 | −0.15 |
| 5.00 | −1.71 | −0.68 |
| 5.10 | −1.73 | −1.05 |
| 5.20 | −1.43 | −1.10 |
| 5.30 | −1.10 | −0.96 |
| 5.40 | −1.05 | −0.90 |
| 5.50 | −1.13 | −0.86 |
| 5.60 | −0.95 | −0.54 |
| 5.70 | −0.42 | 0.06 |
| 5.80 | 0.28 | 0.66 |
| 5.90 | 0.79 | 0.94 |
| 6.00 | 0.67 | 0.75 |
| 6.10 | 0.32 | 0.49 |
| 6.20 | 0.36 | 0.63 |
| 6.30 | −0.04 | 0.66 |
| 6.40 | −0.46 | 0.53 |
| 6.50 | 0.09 | 0.62 |
| 6.60 | 0.95 | 0.71 |
| 6.70 | 1.11 | 0.39 |
| 6.80 | 0.59 | −0.25 |
| 6.90 | 0.11 | −0.73 |
| 7.00 | 0.13 | −0.81 |
| 7.10 | 0.62 | −0.60 |
| 7.20 | 1.08 | −0.33 |
| 7.30 | 1.26 | 0.05 |
| 7.40 | 1.47 | 0.66 |
| 7.50 | 1.57 | 1.14 |
| 7.60 | 1.04 | 0.99 |
| 7.70 | 0.00 | 0.29 |
| 7.80 | −1.05 | −0.51 |
| 7.90 | −1.87 | −1.13 |
| 8.00 | −2.32 | −1.47 |

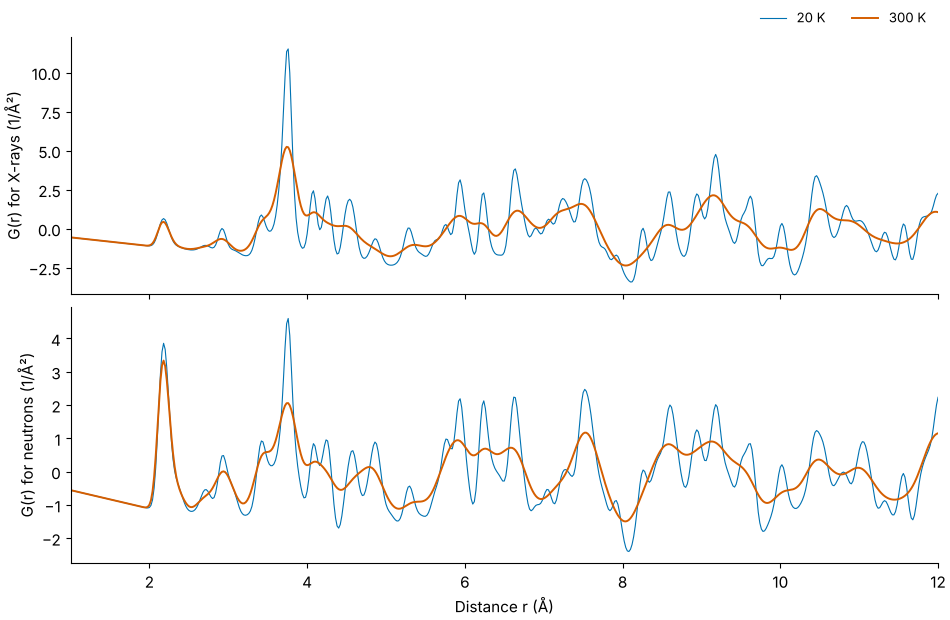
The reduced pair distribution function of F1 at 20 and 300 K, weighted for X-rays and for neutrons. The peaks' widths come from harmonic vibration alone, with no instrument's blur.

### Kinetic energies and isotopes

An atom's kinetic energy K is half of its share of every mode's energy, and its mean force constant is its mass times its mean square angular frequency. K exceeds the classical 3kT/2 by an amount that, when hot, goes as the force constant over the mass, so among one element's sites the stiffest draws the heavy isotopes most. Modes too soft to count elsewhere are given their classical energy here. For a nominal isotope one unit heavier than the element's mean mass m, whether or not it has one, ln β = (K/kT − 3/2)/(m + 1), to first order in the mass. For the first site below at 300 K that is (49.346/25.852 − 1.5)/(16.00 + 1) = 24.05×10⁻³. Between two phases at equilibrium the difference of their 1000 ln β is the vibrational part of the fractionation, per thousand. In the heaviest elements the nucleus's size matters more.

| Element | Atoms | Nearest neighbour (Å) | K at 20 K (meV) | K at 300 K | K at 600 K | Force constant (N/m) | 1000 ln β at 300 K | At 600 K |
| --- | --- | --- | --- | --- | --- | --- | --- | --- |
| O | 8 | 2.142 | 34.534 | 49.346 | 83.125 | 144 | 24.05 | 6.34 |
| O | 4 | 2.199 | 30.718 | 47.500 | 82.138 | 118 | 19.85 | 5.21 |
| O | 8 | 2.154 | 34.784 | 49.474 | 83.192 | 146 | 24.34 | 6.41 |
| Ca | 4 | 2.339 | 20.039 | 42.532 | 79.472 | 123 | 3.53 | 0.90 |
| Br | 8 | 2.923 | 8.089 | 39.423 | 77.881 | 41 | 0.31 | 0.08 |
| Ba | 4 | 2.710 | 8.578 | 39.495 | 77.917 | 79 | 0.20 | 0.05 |
| Pb | 8 | 2.199 | 9.100 | 39.841 | 78.101 | 180 | 0.20 | 0.05 |
| Pb | 8 | 2.142 | 8.275 | 39.741 | 78.053 | 165 | 0.18 | 0.05 |

## Limits

As a test, six supercells were drawn from the harmonic phonons' own distribution of displacements, with zero-point motion. This is the rms force that the harmonic constants miss in them, as a share of the whole, at the first of 100, 300 and 600 K where it passes 40%. The test's supercell is smaller than the phonons', and has harmonic constants of its own. A large share need not shift an element's mean frequency much.

| T (K) | All atoms of F1 | O | Ca | Br | Ba | Pb |
| --- | --- | --- | --- | --- | --- | --- |
| 600 | 36% | 36% | 42% | 38% | 40% | 32% |

The motion is harmonic, so the peaks are symmetric. These values have no error bar of their own. For Ca in F1 42% of the rms force isn't harmonic at 600 K, so that element's motion is rough from there. No separate long-range electric term is added to the phonons, so the splitting of longitudinal from transverse optical modes is missing at Γ and rough near it. A shell ends at the widest gap in its distances that begins within 1.35 times the shortest. For loose contacts a small change of structure can move that end far, so their counts and means can't be compared between polymorphs. The Br–O contacts stop at 4.144 Å, and the next is at 4.524 Å.
